# Surface energies, cleavage and equilibrium shape: Lu9Nb2Tl, polymorph F3

Lu9Nb2Tl is treated as an alloy, with no charges.

## Set-up

The slabs are cut from F3-1, the ordering of polymorph F3 that stands for the most weight at 300 K, 77%. Miller indices refer to the conventional Pmm2 cell with a = 4.788, b = 4.789 and c = 54.788 Å, α = 90.0°, β = 90.0° and γ = 90.0°.

A face's energy γ is what it costs to make a unit of its area, found from a slab with two faces: γ = (E_slab − N e_crystal)/2A, where the slab has N atoms and A is the area of one side. It sets which faces a crystal shows, where it cleaves, and how much small particles or thin films pay for their surface.

The many faces and cuts are ranked first in PET-MAD, an open machine-learned potential trained on r²SCAN, with the D3 dispersion correction added. The faces tried are the lattice's densest planes and those whose planes of atoms lie furthest apart. Each is cut between every two planes of atoms, through a plane whose atoms can be shared between the two sides, and along the path that breaks the weakest bonds, which needn't be flat. Every slab has the crystal's own composition. The lowest cuts are relaxed with their middle held, first in their own symmetry and then after a random shake of 0.1 Å.

## The ranking in PET-MAD

| Face | Spacing of lattice planes (Å) | Widest empty space between planes of atoms (Å) | Faces of its kind, with their opposites |
| --- | --- | --- | --- |
| (001) | 54.79 | 2.48 | 2 |
| (010) | 4.79 | 2.39 | 2 |
| (100) | 4.79 | 2.39 | 2 |
| (011) | 4.77 | 0.18 | 4 |
| (101) | 4.77 | 0.17 | 4 |
| (012) | 4.72 | 0.22 | 4 |
| (102) | 4.72 | 0.21 | 4 |
| (013) | 4.63 | 0.22 | 4 |
| (103) | 4.63 | 0.21 | 4 |
| (014) | 4.52 | 0.22 | 4 |
| (110) | 3.39 | 1.69 | 4 |
| (210) | 2.14 | 1.07 | 4 |

(210) gave no usable slab, being too large or rejected as below.

For the cuts that were relaxed the program returned the following, with energies in J/m². Each relaxation has at most 90 steps, and a shake is kept only if it gains over 0.02 J/m² and 4%. A result is rejected if an atom moves over 3 Å, atoms come too close, the slab swells by 2.4 Å or its surface energy falls below −0.03 J/m², which may also drop a real reconstruction. Broken bonds are counted for one surface cell, whose area is given. A bond's cutoff is put in the widest gap among that pair's distances in the crystal, between 1.15 and 1.4 times the shortest, which gives 4.29 Å for Lu–Lu, 3.91 Å for Lu–Nb, 3.65 Å for Nb–Nb and 4.30 Å for Lu–Tl.

| Face | Atoms | Area (Å²) | Like sides | Broken bonds | Largest move (Å) | As cut | Relaxed | Shaken |
| --- | --- | --- | --- | --- | --- | --- | --- | --- |
| (001) | 48 | 22.9 | no | 4 Lu–Lu, 4 Lu–Tl | 0.50 | 1.195 | 1.123 | 1.124 |
| (001) | 48 | 22.9 | no | 4 Lu–Tl, 4 Lu–Lu | 0.49 | 1.210 | 1.139 | 1.140 |
| (001) | 48 | 22.9 | no | 4 Lu–Tl, 4 Lu–Lu | 0.51 | 1.339 | 1.244 | 1.244 |
| (001) | 48 | 22.9 | no | 4 Lu–Lu, 4 Lu–Tl | 0.50 | 1.351 | 1.259 | 1.258 |
| (001) | 48 | 22.9 | no | 8 Lu–Lu | 0.28 | 1.422 | 1.364 | 1.364 |
| (100) | 96 | 262.4 | no | 14 Nb–Nb, 4 Lu–Nb, 62 Lu–Lu, 16 Lu–Tl | 0.29 | 1.582 | 1.520 | 1.520 |
| (010) | 96 | 262.3 | no | 16 Lu–Tl, 62 Lu–Lu, 4 Lu–Nb, 14 Nb–Nb | 0.29 | 1.583 | 1.520 | 1.520 |
| (010) | 96 | 262.3 | no | 62 Lu–Lu, 16 Lu–Tl, 14 Nb–Nb, 4 Lu–Nb | 0.29 | 1.583 | 1.521 | 1.521 |
| (101) | 96 | 263.4 | no | 64 Lu–Lu, 18 Lu–Tl, 4 Lu–Nb, 14 Nb–Nb | 0.53 | 1.630 | 1.559 | 1.559 |
| (011) | 96 | 263.3 | no | 66 Lu–Lu, 16 Lu–Tl, 4 Lu–Nb, 14 Nb–Nb | 0.37 | 1.629 | 1.561 | 1.561 |
| (011) | 192 | 526.6 | no | 132 Lu–Lu, 32 Lu–Tl, 8 Lu–Nb, 28 Nb–Nb | 0.36 | 1.629 | 1.561 | 1.561 |
| (011) | 96 | 263.3 | no | 66 Lu–Lu, 16 Lu–Tl, 4 Lu–Nb, 14 Nb–Nb | 0.36 | 1.629 | 1.561 | 1.561 |
| (101) | 96 | 263.4 | no | 66 Lu–Lu, 16 Lu–Tl, 4 Lu–Nb, 14 Nb–Nb | 0.62 | 1.630 | 1.562 | 1.562 |
| (011) | 96 | 263.3 | no | 66 Lu–Lu, 16 Lu–Tl, 4 Lu–Nb, 14 Nb–Nb | 0.62 | 1.630 | 1.563 | 1.563 |
| (101) | 96 | 263.4 | no | 66 Lu–Lu, 16 Lu–Tl, 4 Lu–Nb, 14 Nb–Nb | 0.64 | 1.630 | 1.563 | 1.563 |
| (101) | 96 | 263.4 | no | 66 Lu–Lu, 16 Lu–Tl, 4 Lu–Nb, 14 Nb–Nb | 0.63 | 1.630 | 1.563 | 1.563 |
| (101) | 96 | 263.4 | no | 66 Lu–Lu, 16 Lu–Tl, 4 Lu–Nb, 14 Nb–Nb | 0.64 | 1.630 | 1.563 | 1.563 |
| (011) | 96 | 263.3 | no | 18 Lu–Tl, 64 Lu–Lu, 4 Lu–Nb, 14 Nb–Nb | 0.42 | 1.629 | 1.565 | 1.565 |
| (012) | 192 | 532.6 | no | 40 Lu–Tl, 132 Lu–Lu, 8 Lu–Nb, 28 Nb–Nb | 0.51 | 1.658 | 1.588 | 1.588 |
| (012) | 96 | 266.3 | no | 66 Lu–Lu, 20 Lu–Tl, 4 Lu–Nb, 14 Nb–Nb | 0.53 | 1.663 | 1.590 | 1.590 |
| (102) | 192 | 532.7 | no | 136 Lu–Lu, 36 Lu–Tl, 8 Lu–Nb, 28 Nb–Nb | 0.50 | 1.664 | 1.594 | 1.594 |
| (102) | 96 | 266.3 | no | 68 Lu–Lu, 18 Lu–Tl, 4 Lu–Nb, 14 Nb–Nb | 0.51 | 1.664 | 1.596 | 1.596 |
| (013) | 96 | 271.2 | no | 66 Lu–Lu, 4 Lu–Nb, 24 Lu–Tl, 14 Nb–Nb | 0.54 | 1.685 | 1.610 | 1.610 |
| (013) | 192 | 542.4 | no | 136 Lu–Lu, 8 Lu–Nb, 44 Lu–Tl, 28 Nb–Nb | 0.50 | 1.687 | 1.611 | 1.611 |
| (013) | 96 | 271.2 | no | 68 Lu–Lu, 4 Lu–Nb, 22 Lu–Tl, 14 Nb–Nb | 0.50 | 1.687 | 1.611 | 1.611 |
| (102) | 96 | 266.3 | no | 70 Lu–Lu, 16 Lu–Tl, 4 Lu–Nb, 14 Nb–Nb | 0.67 | 1.668 | 1.612 | 1.612 |
| (103) | 192 | 542.5 | no | 140 Lu–Lu, 8 Lu–Nb, 40 Lu–Tl, 28 Nb–Nb | 0.50 | 1.688 | 1.613 | 1.613 |
| (103) | 96 | 271.2 | no | 70 Lu–Lu, 4 Lu–Nb, 20 Lu–Tl, 14 Nb–Nb | 0.50 | 1.688 | 1.613 | 1.613 |
| (013) | 96 | 271.2 | no | 70 Lu–Lu, 20 Lu–Tl, 4 Lu–Nb, 14 Nb–Nb | 0.52 | 1.687 | 1.613 | 1.613 |
| (012) | 96 | 266.3 | no | 70 Lu–Lu, 16 Lu–Tl, 4 Lu–Nb, 14 Nb–Nb | 0.67 | 1.668 | 1.613 | 1.613 |
| (103) | 96 | 271.2 | no | 72 Lu–Lu, 18 Lu–Tl, 4 Lu–Nb, 14 Nb–Nb | 0.52 | 1.688 | 1.616 | 1.616 |
| (110) | 144 | 371.0 | no | 92 Lu–Lu, 24 Lu–Tl, 20 Nb–Nb, 8 Lu–Nb | 0.49 | 1.683 | 1.619 | 1.619 |
| (103) | 96 | 271.2 | no | 72 Lu–Lu, 18 Lu–Tl, 4 Lu–Nb, 14 Nb–Nb | 0.45 | 1.688 | 1.619 | 1.619 |
| (110) | 144 | 371.0 | no | 24 Lu–Tl, 92 Lu–Lu, 8 Lu–Nb, 20 Nb–Nb | 0.49 | 1.684 | 1.619 | 1.619 |
| (013) | 96 | 271.2 | no | 74 Lu–Lu, 16 Lu–Tl, 4 Lu–Nb, 14 Nb–Nb | 0.67 | 1.690 | 1.620 | 1.620 |
| (103) | 96 | 271.2 | no | 74 Lu–Lu, 16 Lu–Tl, 4 Lu–Nb, 14 Nb–Nb | 0.65 | 1.689 | 1.632 | 1.632 |
| (014) | 96 | 277.9 | no | 70 Lu–Lu, 4 Lu–Nb, 24 Lu–Tl, 14 Nb–Nb | 0.52 | 1.697 | 1.652 | 1.652 |
| (014) | 96 | 277.9 | no | 74 Lu–Lu, 7 Lu–Nb, 18 Lu–Tl, 14 Nb–Nb | 0.47 | 1.727 | 1.653 | 1.653 |
| (014) | 192 | 555.8 | no | 148 Lu–Lu, 14 Lu–Nb, 36 Lu–Tl, 28 Nb–Nb | 0.50 | 1.728 | 1.653 | 1.653 |
| (014) | 96 | 277.9 | no | 74 Lu–Lu, 7 Lu–Nb, 18 Lu–Tl, 14 Nb–Nb | 0.50 | 1.728 | 1.653 | 1.653 |
| (014) | 96 | 277.9 | no | 78 Lu–Lu, 16 Lu–Tl, 4 Lu–Nb, 14 Nb–Nb | 0.68 | 1.701 | 1.660 | 1.660 |

A face's best cut is its lowest, though a tie within 5% goes to one with like sides, and then to the one with fewest atoms. The whole ranking took 8 minutes on a machine with 16 CPU cores.

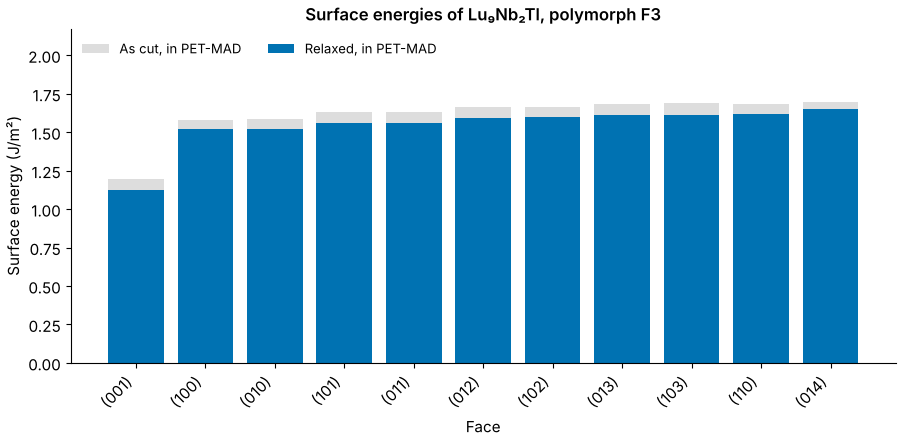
The energy of each face's best cut, before and after relaxing in PET-MAD.

## The equilibrium shape

By Wulff's construction, the shape of least surface energy for its volume has each face at a distance from the centre in proportion to its γ. A face whose plane lies outside the others' doesn't appear. Where a slab's sides differ, both get their mean energy.

| Face | γ (J/m²) | Share of the area |
| --- | --- | --- |
| (001) | 1.123 | 38% |
| (100) | 1.520 | 9% |
| (010) | 1.520 | 9% |
| (101) | 1.559 | 1% |
| (011) | 1.561 | under 1% |
| (012) | 1.590 | 1% |
| (102) | 1.596 | none |
| (013) | 1.610 | 7% |
| (103) | 1.613 | 10% |
| (110) | 1.619 | 23% |
| (014) | 1.652 | 3% |

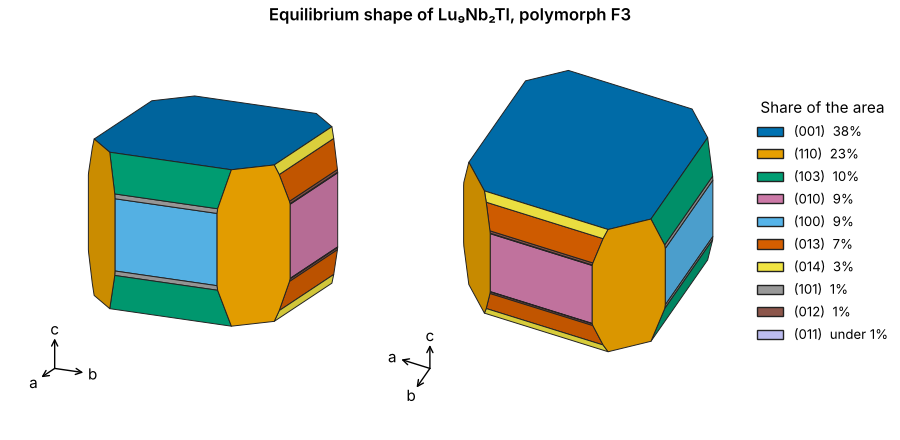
The equilibrium shape by Wulff's construction from PET-MAD's surface energies, seen from two directions. Faces that symmetry makes equal share a colour with their opposites, and the arrows are the cell's edges. It lacks (210), which gave no usable slab.

The mean over the area is Σ share × γ = 1.414 J/m², and the faces' spread about it is 16% of that. With the distances in units of γ, the shape has an area of 37.5 and a volume of 17.67, so its shape factor A/V^(2/3) is 5.53, against (36π)^(1/3) = 4.84 for a sphere. The crystal has 26.17 Å³ an atom, so a particle whose volume is that of a cube of side L has a surface energy per atom of 88.25 meV/Å² × 5.53 × 26.17 Å³/L, which is 255 meV for 5 nm, 64 meV for 20 nm and 13 meV for 100 nm.

## The slabs' thickness

Low cuts are relaxed again in PET-MAD, and then with more repeats and a deeper skin of free atoms. They aren't shaken, so they can lie above the ranking's values. It returned:

| Face | Atoms | Thickness (Å) | Energy (eV) | Crystal's energy per atom (eV) | γ (J/m²) |
| --- | --- | --- | --- | --- | --- |
| (001) | 48 | 52.40 | −284.1168 | −5.986091 | 1.1235 |
| (001) | 96 | 107.19 | −571.5779 | −5.986091 | 1.0785 |
| (001) | 144 | 161.98 | −859.1037 | −5.986091 | 1.0109 |

## Result

No slab of F3-1 was finished in DFT. In PET-MAD the lowest face is (001) at 1.12 J/m². Its cut breaks 4 Lu–Lu bonds and 4 Lu–Tl bonds in each surface cell. Making two such faces takes 2γ = 2.25 J/m², or 140 meV/Å². In PET-MAD the 11 faces run from 1.12 to 1.65 J/m².

By PET-MAD's energies the equilibrium crystal has the most area on (001) (38% of its area), (110) (23%) and (103) (10%), with a mean of 1.41 J/m².

## Limits

The faces are clean, in vacuum and at 0 K, and have the crystal's own composition. A rearrangement that one shake missed, a reconstruction in a larger cell, another termination or adsorbed molecules could lower them. F3-153, which stands for 21% of the weight at 300 K, has no slab in DFT. The shape lacks (210), which gave no usable slab and might take a share of it. (001) has no DFT value, since its run didn't finish. PET-MAD's values have no error bar. Spin–orbit coupling is left out, though it is strong in Tl.
